# Powder patterns and thermal motion: KGdAl8O14, polymorph F1

DFT here is VASP in r²SCAN+rVV10.

The nominal charges in KGdAl8O14 are K +1, Gd +3, Al +3 and O -2.

The phonons here are calculated in the learned interatomic potential that was used for the structure search.

A powder pattern is how a laboratory would recognise the phase. The lines' places follow from the cell by Bragg's law, λ = 2d sin θ, and their strengths from the structure factor F = Σ f·exp(−2π² g·U·g)·exp(2πi g·r), summed over the atoms. Here g is the reciprocal vector of length 1/d, r an atom's place, U its tensor of mean square displacements, and f its scattering strength. For X-rays f starts at the atomic number and falls with sin θ/λ, and for neutrons it's a fixed length, which doesn't grow with the atomic number. Both come from standard tables for neutral, natural atoms. The wavelength is set to λ = 1.5406 Å (copper Kα₁) throughout.

Polymorph F1's values are those of ordering F1-1 (P2_1/m, 48 atoms) alone. It stands for 100% of the weight at 300 K, which is its own and that of any other orderings that weren't calculated and are assigned to it. It is periodic, so disorder among the sites isn't included.

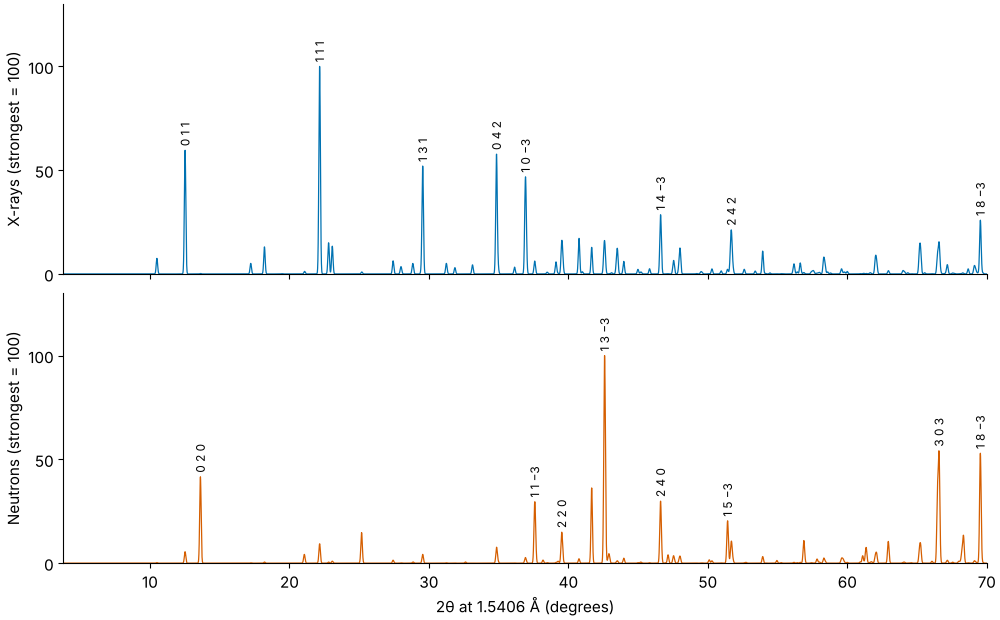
The calculated powder pattern of F1, for X-rays (top) and neutrons (bottom). Lines are given a full width of 0.12°, and some strong peaks are labelled, in the conventional cell of F1, by the reflection that adds the most at their top.

## Polymorph F1

DFT's static cell, in P2_1/m, has a = 4.847, b = 12.953 and c = 8.390 Å, with α = 90.0°, β = 90.1° and γ = 90.0°. The thermal strain comes from the learned potential's phonons in twelve strained cells. To first order it is the elastic compliance times Σ E·γ/V, where E is a mode's energy with its zero-point part, γ its Grüneisen tensor and V the volume. At 300 K that gives 0.44%, 0.32% and 0.34% along a, b and c. The cell then has a = 4.868, b = 12.994 and c = 8.418 Å, with α = 90.0°, β = 90.1° and γ = 90.0°, which is 1.1% larger in volume. The fractional coordinates are left as DFT's.

### Thermal motion

An atom of mass m has U = Σ E·e·e*/(m·ω²), averaged over the mesh's wave vectors and summed over the branches, where E is a mode's energy with its zero-point part and e the atom's part of its eigenvector. These come from the learned potential's harmonic phonons, on a mesh of 12×6×4. A finite mesh misses a little of the longest waves' motion. At 300 K the distinct sites have the following, in Å², with B = 8π²U for the mean.

| Element and Wyckoff letter | x | y | z | Least U | Middle | Greatest | Mean U | B |
| --- | --- | --- | --- | --- | --- | --- | --- | --- |
| O e | 0.0228 | 0.2500 | 0.0468 | 0.0028 | 0.0067 | 0.0106 | 0.0067 | 0.53 |
| O f | 0.8318 | 0.0829 | 0.8278 | 0.0034 | 0.0040 | 0.0062 | 0.0045 | 0.36 |
| O f | 0.6589 | 0.5760 | 0.0051 | 0.0033 | 0.0038 | 0.0066 | 0.0046 | 0.36 |
| O f | 0.6578 | 0.5758 | 0.3324 | 0.0035 | 0.0037 | 0.0076 | 0.0049 | 0.39 |
| O e | 0.4874 | 0.2500 | 0.4598 | 0.0028 | 0.0092 | 0.0325 | 0.0148 | 1.17 |
| O f | 0.3046 | 0.0822 | 0.3238 | 0.0034 | 0.0039 | 0.0067 | 0.0046 | 0.37 |
| O f | 0.1400 | 0.5886 | 0.5037 | 0.0038 | 0.0040 | 0.0079 | 0.0052 | 0.41 |
| O f | 0.1790 | 0.5866 | 0.8158 | 0.0035 | 0.0041 | 0.0059 | 0.0045 | 0.36 |
| Al f | 0.9986 | 0.1181 | 0.0048 | 0.0029 | 0.0035 | 0.0037 | 0.0034 | 0.27 |
| Al f | 0.4924 | 0.0034 | 0.1656 | 0.0029 | 0.0031 | 0.0042 | 0.0034 | 0.27 |
| Al f | 0.5033 | 0.1173 | 0.4932 | 0.0029 | 0.0035 | 0.0040 | 0.0035 | 0.27 |
| Al f | 0.0065 | 0.0076 | 0.6676 | 0.0030 | 0.0032 | 0.0044 | 0.0035 | 0.28 |
| K e | 0.4907 | 0.2500 | 0.8346 | 0.0059 | 0.0107 | 0.0142 | 0.0103 | 0.81 |
| Gd e | 0.0064 | 0.2500 | 0.3228 | 0.0049 | 0.0073 | 0.0094 | 0.0072 | 0.57 |

| T (K) | Mean U of O | Mean U of Al | Mean U of K | Mean U of Gd |
| --- | --- | --- | --- | --- |
| 0 | 0.0028 | 0.0017 | 0.0030 | 0.0013 |
| 100 | 0.0032 | 0.0020 | 0.0043 | 0.0026 |
| 200 | 0.0043 | 0.0026 | 0.0071 | 0.0049 |
| 300 | 0.0056 | 0.0035 | 0.0103 | 0.0072 |
| 400 | 0.0070 | 0.0043 | 0.0135 | 0.0096 |
| 600 | 0.0101 | 0.0062 | 0.0200 | 0.0143 |
| 900 | 0.0148 | 0.0091 | 0.0299 | 0.0214 |

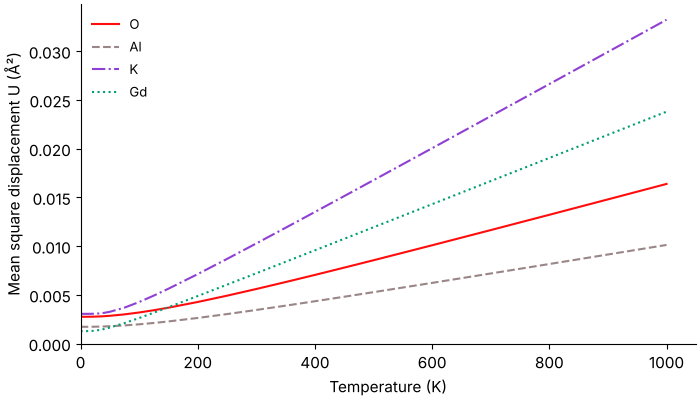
The harmonic mean square displacement along one direction in F1, averaged over directions and over each element's atoms. What remains at 0 K is zero-point motion.

### The strongest X-ray line, worked through

For 0 1 1, d = 7.0653 Å, so 2θ = 12.52° and sin θ/λ = 0.0708 per Å. Each element's sum is over its atoms in the calculated cell of 48, and holds their phases and thermal factors.

| Element | f (electrons) | Sum, real part | Imaginary part |
| --- | --- | --- | --- |
| O | 7.60 | 1.377 | 0.000 |
| Al | 11.98 | 0.105 | 0.000 |
| K | 17.61 | −1.717 | 0.000 |
| Gd | 61.39 | 1.790 | 0.000 |

Adding f times each sum gives |F| = 91.4 electrons. The line's strength is |F|² times the number of equivalent reflections, 4, times the Lorentz and polarisation factor (1 + cos²2θ)/(sin²θ·cos θ) = 165.3. Neutrons have the same form without the factor 1 + cos²2θ.

### Lines

From 2θ = 3.1° to 70°, 187 distinct reflections reach 1% of the strongest for X-rays or for neutrons. These are the 150 strongest. Reflections that overlap are listed apart.

| h k l | d (Å) | 2θ (°) | Equivalents | X-ray F (electrons) | X-ray strength (strongest = 100) | Neutron F (fm) | Neutron strength (strongest = 100) |
| --- | --- | --- | --- | --- | --- | --- | --- |
| 0 0 1 | 8.4185 | 10.50 | 2 | 38.4 | 12.6 | 3.6 | 0.7 |
| 0 1 1 | 7.0653 | 12.52 | 4 | 91.4 | 100.0 | 13.7 | 13.3 |
| 0 2 0 | 6.4971 | 13.62 | 2 | 8.9 | 0.4 | 57.8 | 100.0 |
| 0 2 1 | 5.1435 | 17.23 | 4 | 37.0 | 8.6 | 3.2 | 0.4 |
| 1 0 0 | 4.8680 | 18.21 | 2 | 88.6 | 21.9 | 8.9 | 1.3 |
| 1 0 −1 | 4.2169 | 21.05 | 2 | 4.0 | 0.0 | 19.1 | 4.6 |
| 1 0 1 | 4.2114 | 21.08 | 2 | 11.7 | 0.3 | 16.9 | 3.6 |
| 0 0 2 | 4.2092 | 21.09 | 2 | 29.4 | 1.8 | 13.8 | 2.4 |
| 1 1 −1 | 4.0110 | 22.14 | 4 | 129.1 | 62.0 | 18.1 | 7.6 |
| 1 1 1 | 4.0063 | 22.17 | 4 | 129.4 | 62.1 | 19.9 | 9.1 |
| 0 1 2 | 4.0044 | 22.18 | 4 | 118.0 | 51.6 | 17.1 | 6.7 |
| 1 2 0 | 3.8958 | 22.81 | 4 | 84.9 | 25.2 | 7.6 | 1.3 |
| 0 3 1 | 3.8515 | 23.07 | 4 | 81.1 | 22.4 | 10.3 | 2.3 |
| 1 2 −1 | 3.5372 | 25.16 | 4 | 0.6 | 0.0 | 28.1 | 14.3 |
| 1 2 1 | 3.5339 | 25.18 | 4 | 5.8 | 0.1 | 26.4 | 12.6 |
| 0 2 2 | 3.5326 | 25.19 | 4 | 23.1 | 1.5 | 23.5 | 9.9 |
| 0 4 0 | 3.2486 | 27.43 | 2 | 94.5 | 10.6 | 21.1 | 3.4 |
| 1 0 −2 | 3.1864 | 27.98 | 2 | 54.3 | 3.4 | 3.6 | 0.1 |
| 1 0 2 | 3.1816 | 28.02 | 2 | 52.4 | 3.1 | 5.8 | 0.2 |
| 1 1 −2 | 3.0947 | 28.83 | 4 | 46.0 | 4.5 | 3.9 | 0.2 |
| 1 1 2 | 3.0904 | 28.87 | 4 | 47.1 | 4.7 | 9.4 | 1.2 |
| 1 3 −1 | 3.0215 | 29.54 | 4 | 126.1 | 32.2 | 16.4 | 3.6 |
| 1 3 1 | 3.0195 | 29.56 | 4 | 125.1 | 31.6 | 17.7 | 4.1 |
| 0 3 2 | 3.0186 | 29.57 | 4 | 112.6 | 25.6 | 14.2 | 2.7 |
| 1 2 −2 | 2.8609 | 31.24 | 4 | 58.3 | 6.1 | 6.1 | 0.5 |
| 1 2 2 | 2.8574 | 31.28 | 4 | 40.9 | 3.0 | 0.5 | 0.0 |
| 0 0 3 | 2.8062 | 31.86 | 2 | 77.0 | 5.1 | 5.5 | 0.2 |
| 1 4 0 | 2.7021 | 33.13 | 4 | 68.3 | 7.4 | 2.7 | 0.1 |
| 0 2 3 | 2.5761 | 34.80 | 4 | 68.8 | 6.7 | 1.6 | 0.0 |
| 1 4 −1 | 2.5735 | 34.83 | 4 | 139.6 | 27.6 | 23.6 | 5.4 |
| 1 4 1 | 2.5722 | 34.85 | 4 | 143.8 | 29.3 | 22.9 | 5.1 |
| 0 4 2 | 2.5717 | 34.86 | 4 | 161.2 | 36.8 | 27.9 | 7.6 |
| 1 3 −2 | 2.5667 | 34.93 | 4 | 43.3 | 2.6 | 13.7 | 1.8 |
| 1 3 2 | 2.5642 | 34.96 | 4 | 51.7 | 3.8 | 9.7 | 0.9 |
| 0 5 1 | 2.4832 | 36.14 | 4 | 64.8 | 5.5 | 4.5 | 0.2 |
| 2 0 0 | 2.4340 | 36.90 | 2 | 226.6 | 32.1 | 28.3 | 3.5 |
| 1 0 −3 | 2.4327 | 36.92 | 2 | 218.1 | 29.7 | 21.0 | 1.9 |
| 1 0 3 | 2.4296 | 36.97 | 2 | 220.4 | 30.2 | 21.7 | 2.1 |
| 2 1 0 | 2.3924 | 37.57 | 4 | 46.8 | 2.6 | 55.3 | 26.0 |
| 1 1 −3 | 2.3912 | 37.58 | 4 | 75.7 | 6.9 | 58.7 | 29.4 |
| 1 1 3 | 2.3882 | 37.63 | 4 | 38.3 | 1.8 | 56.7 | 27.3 |
| 0 3 3 | 2.3551 | 38.18 | 4 | 2.9 | 0.0 | 20.7 | 3.5 |
| 2 1 −1 | 2.3022 | 39.10 | 4 | 68.5 | 5.2 | 0.4 | 0.0 |
| 2 1 1 | 2.3004 | 39.13 | 4 | 68.0 | 5.1 | 10.8 | 0.9 |
| 1 5 0 | 2.2926 | 39.27 | 4 | 20.7 | 0.5 | 16.7 | 2.2 |
| 2 2 0 | 2.2793 | 39.50 | 4 | 98.3 | 10.4 | 45.4 | 16.0 |
| 1 2 −3 | 2.2783 | 39.52 | 4 | 94.1 | 9.5 | 42.3 | 13.9 |
| 1 2 3 | 2.2757 | 39.57 | 4 | 90.4 | 8.8 | 36.6 | 10.4 |
| 1 4 −2 | 2.2748 | 39.59 | 4 | 49.7 | 2.6 | 2.9 | 0.1 |
| 1 4 2 | 2.2731 | 39.62 | 4 | 53.1 | 3.0 | 11.1 | 0.9 |
| 1 5 −1 | 2.2124 | 40.75 | 4 | 104.1 | 10.9 | 16.8 | 2.1 |
| 1 5 1 | 2.2116 | 40.77 | 4 | 101.8 | 10.4 | 16.8 | 2.1 |
| 0 5 2 | 2.2113 | 40.77 | 4 | 89.3 | 8.0 | 11.5 | 1.0 |
| 0 6 0 | 2.1657 | 41.67 | 2 | 212.4 | 21.5 | 156.9 | 87.1 |
| 0 4 3 | 2.1236 | 42.54 | 4 | 80.1 | 5.8 | 15.7 | 1.7 |
| 2 3 0 | 2.1219 | 42.57 | 4 | 105.1 | 10.1 | 116.3 | 92.1 |
| 1 3 −3 | 2.1211 | 42.59 | 4 | 80.1 | 5.8 | 113.1 | 86.9 |
| 1 3 3 | 2.1190 | 42.63 | 4 | 115.5 | 12.1 | 117.2 | 93.3 |
| 2 0 −2 | 2.1085 | 42.86 | 2 | 8.6 | 0.0 | 39.3 | 5.2 |
| 2 0 2 | 2.1057 | 42.92 | 2 | 2.5 | 0.0 | 37.2 | 4.6 |
| 0 0 4 | 2.1046 | 42.94 | 2 | 19.3 | 0.2 | 34.1 | 3.9 |
| 2 1 −2 | 2.0812 | 43.45 | 4 | 89.2 | 6.9 | 11.8 | 0.9 |
| 2 1 2 | 2.0786 | 43.50 | 4 | 94.1 | 7.7 | 10.8 | 0.8 |
| 0 1 4 | 2.0775 | 43.53 | 4 | 110.2 | 10.5 | 15.9 | 1.7 |
| 2 3 −1 | 2.0582 | 43.96 | 4 | 79.6 | 5.4 | 18.9 | 2.3 |
| 2 3 1 | 2.0569 | 43.99 | 4 | 78.4 | 5.2 | 23.9 | 3.7 |
| 1 5 −2 | 2.0139 | 44.98 | 4 | 51.8 | 2.2 | 4.0 | 0.1 |
| 1 6 0 | 1.9787 | 45.82 | 4 | 73.9 | 4.2 | 9.1 | 0.5 |
| 2 4 0 | 1.9479 | 46.59 | 4 | 158.1 | 18.5 | 71.3 | 29.6 |
| 1 4 −3 | 1.9472 | 46.60 | 4 | 154.3 | 17.7 | 67.6 | 26.6 |
| 1 4 3 | 1.9456 | 46.65 | 4 | 152.3 | 17.2 | 63.7 | 23.6 |
| 1 6 −1 | 1.9265 | 47.14 | 4 | 11.4 | 0.1 | 27.3 | 4.2 |
| 1 6 1 | 1.9260 | 47.15 | 4 | 4.7 | 0.0 | 23.8 | 3.2 |
| 0 6 2 | 1.9258 | 47.16 | 4 | 10.3 | 0.1 | 20.0 | 2.3 |
| 1 1 −4 | 1.9118 | 47.52 | 4 | 97.5 | 6.7 | 31.8 | 5.7 |
| 1 1 4 | 1.9098 | 47.57 | 4 | 90.6 | 5.8 | 27.1 | 4.1 |
| 2 3 −2 | 1.8958 | 47.95 | 4 | 99.4 | 6.9 | 24.6 | 3.4 |
| 2 3 2 | 1.8938 | 48.00 | 4 | 104.4 | 7.6 | 22.2 | 2.7 |
| 0 3 4 | 1.8930 | 48.02 | 4 | 121.1 | 10.2 | 26.5 | 3.9 |
| 2 1 3 | 1.8192 | 50.10 | 4 | 14.9 | 0.1 | 26.8 | 3.7 |
| 0 7 1 | 1.8128 | 50.29 | 4 | 80.8 | 4.1 | 23.0 | 2.7 |
| 2 5 0 | 1.7765 | 51.39 | 4 | 39.7 | 0.9 | 59.0 | 17.1 |
| 1 5 −3 | 1.7760 | 51.41 | 4 | 63.0 | 2.4 | 61.0 | 18.4 |
| 1 5 3 | 1.7748 | 51.45 | 4 | 32.7 | 0.6 | 61.2 | 18.4 |
| 2 2 −3 | 1.7704 | 51.58 | 4 | 67.9 | 2.7 | 8.5 | 0.4 |
| 2 4 −2 | 1.7686 | 51.64 | 4 | 154.8 | 14.1 | 41.9 | 8.6 |
| 2 2 3 | 1.7680 | 51.66 | 4 | 73.9 | 3.2 | 12.3 | 0.7 |
| 2 4 2 | 1.7670 | 51.69 | 4 | 148.9 | 13.0 | 43.6 | 9.3 |
| 0 4 4 | 1.7663 | 51.71 | 4 | 127.1 | 9.5 | 46.2 | 10.4 |
| 1 3 −4 | 1.7651 | 51.75 | 4 | 71.8 | 3.0 | 13.3 | 0.9 |
| 1 3 4 | 1.7635 | 51.80 | 4 | 79.3 | 3.7 | 24.8 | 3.0 |
| 2 5 −1 | 1.7386 | 52.60 | 4 | 61.4 | 2.1 | 5.3 | 0.1 |
| 0 6 3 | 1.7145 | 53.40 | 4 | 65.6 | 2.3 | 4.2 | 0.1 |
| 1 7 −1 | 1.6990 | 53.92 | 4 | 109.9 | 6.4 | 22.1 | 2.2 |
| 1 7 1 | 1.6986 | 53.93 | 4 | 109.8 | 6.4 | 23.7 | 2.6 |
| 0 7 2 | 1.6985 | 53.94 | 4 | 104.5 | 5.8 | 25.3 | 2.9 |
| 0 1 5 | 1.6697 | 54.95 | 4 | 14.7 | 0.1 | 26.4 | 3.1 |
| 2 5 −2 | 1.6374 | 56.13 | 4 | 70.9 | 2.4 | 8.4 | 0.3 |
| 2 5 2 | 1.6361 | 56.18 | 4 | 76.0 | 2.8 | 6.3 | 0.2 |
| 0 5 4 | 1.6356 | 56.19 | 4 | 91.6 | 4.1 | 11.8 | 0.6 |
| 0 8 0 | 1.6243 | 56.62 | 2 | 187.6 | 8.4 | 21.1 | 0.9 |
| 2 6 0 | 1.6180 | 56.86 | 4 | 33.2 | 0.5 | 43.2 | 7.8 |
| 1 6 −3 | 1.6176 | 56.88 | 4 | 27.2 | 0.3 | 49.8 | 10.4 |
| 1 6 3 | 1.6167 | 56.91 | 4 | 29.1 | 0.4 | 49.3 | 10.2 |
| 2 4 3 | 1.5993 | 57.59 | 4 | 64.5 | 1.9 | 4.4 | 0.1 |
| 3 0 1 | 1.5929 | 57.84 | 2 | 3.6 | 0.0 | 33.4 | 2.3 |
| 3 1 −1 | 1.5819 | 58.28 | 4 | 82.1 | 3.0 | 2.1 | 0.0 |
| 2 1 −4 | 1.5813 | 58.30 | 4 | 102.0 | 4.6 | 25.6 | 2.6 |
| 3 1 1 | 1.5811 | 58.31 | 4 | 94.6 | 4.0 | 27.3 | 3.0 |
| 2 1 4 | 1.5790 | 58.40 | 4 | 88.0 | 3.4 | 5.4 | 0.1 |
| 1 1 5 | 1.5787 | 58.41 | 4 | 80.4 | 2.9 | 22.3 | 2.0 |
| 1 5 −4 | 1.5509 | 59.56 | 4 | 72.6 | 2.2 | 24.1 | 2.3 |
| 1 5 4 | 1.5498 | 59.61 | 4 | 74.8 | 2.4 | 30.2 | 3.6 |
| 3 2 −1 | 1.5479 | 59.69 | 4 | 0.7 | 0.0 | 26.1 | 2.6 |
| 1 8 0 | 1.5408 | 59.99 | 4 | 69.3 | 2.0 | 15.1 | 0.9 |
| 1 8 −1 | 1.5157 | 61.09 | 4 | 1.6 | 0.0 | 28.2 | 3.0 |
| 1 8 1 | 1.5155 | 61.10 | 4 | 7.5 | 0.0 | 25.4 | 2.4 |
| 0 8 2 | 1.5154 | 61.10 | 4 | 18.0 | 0.1 | 25.3 | 2.4 |
| 2 6 −2 | 1.5107 | 61.31 | 4 | 5.8 | 0.0 | 47.1 | 8.3 |
| 2 6 2 | 1.5097 | 61.36 | 4 | 8.8 | 0.0 | 42.6 | 6.8 |
| 0 6 4 | 1.5093 | 61.38 | 4 | 29.6 | 0.3 | 39.9 | 5.9 |
| 3 3 −1 | 1.4957 | 61.99 | 4 | 110.1 | 4.7 | 40.4 | 6.0 |
| 2 3 −4 | 1.4953 | 62.02 | 4 | 93.5 | 3.4 | 6.3 | 0.1 |
| 3 3 1 | 1.4950 | 62.03 | 4 | 81.3 | 2.6 | 4.6 | 0.1 |
| 1 3 −5 | 1.4942 | 62.06 | 4 | 85.5 | 2.8 | 36.2 | 4.8 |
| 2 3 4 | 1.4933 | 62.11 | 4 | 115.9 | 5.2 | 44.7 | 7.3 |
| 2 7 0 | 1.4760 | 62.92 | 4 | 24.9 | 0.2 | 47.1 | 8.0 |
| 1 7 −3 | 1.4758 | 62.93 | 4 | 49.0 | 0.9 | 51.1 | 9.4 |
| 1 7 3 | 1.4750 | 62.96 | 4 | 16.9 | 0.1 | 47.9 | 8.2 |
| 3 4 −1 | 1.4309 | 65.14 | 4 | 107.3 | 4.0 | 25.5 | 2.2 |
| 2 4 −4 | 1.4304 | 65.16 | 4 | 102.2 | 3.6 | 35.7 | 4.4 |
| 3 4 1 | 1.4302 | 65.18 | 4 | 126.7 | 5.6 | 37.4 | 4.8 |
| 1 4 −5 | 1.4295 | 65.21 | 4 | 146.1 | 7.4 | 39.7 | 5.4 |
| 2 4 4 | 1.4287 | 65.25 | 4 | 113.7 | 4.5 | 39.2 | 5.3 |
| 1 4 5 | 1.4285 | 65.27 | 4 | 153.1 | 8.1 | 55.3 | 10.5 |
| 0 5 5 | 1.4131 | 66.07 | 4 | 22.7 | 0.2 | 25.4 | 2.2 |
| 3 0 −3 | 1.4056 | 66.46 | 2 | 285.9 | 13.7 | 211.9 | 74.7 |
| 3 0 3 | 1.4038 | 66.56 | 2 | 285.4 | 13.6 | 204.7 | 69.6 |
| 0 0 6 | 1.4031 | 66.60 | 2 | 276.2 | 12.7 | 195.6 | 63.5 |
| 2 7 −2 | 1.3933 | 67.13 | 4 | 85.3 | 2.4 | 17.6 | 1.0 |
| 2 7 2 | 1.3925 | 67.17 | 4 | 88.9 | 2.6 | 16.4 | 0.9 |
| 0 7 4 | 1.3922 | 67.19 | 4 | 102.9 | 3.5 | 23.7 | 1.8 |
| 2 1 −5 | 1.3779 | 67.98 | 4 | 9.8 | 0.0 | 24.5 | 1.9 |
| 3 2 −3 | 1.3739 | 68.21 | 4 | 3.0 | 0.0 | 58.3 | 10.9 |
| 3 2 3 | 1.3721 | 68.30 | 4 | 1.9 | 0.0 | 67.0 | 14.4 |
| 0 2 6 | 1.3715 | 68.34 | 4 | 7.9 | 0.0 | 77.8 | 19.4 |
| 2 5 −4 | 1.3583 | 69.10 | 4 | 86.6 | 2.3 | 20.5 | 1.3 |
| 2 8 0 | 1.3511 | 69.52 | 4 | 228.3 | 15.9 | 124.3 | 48.4 |
| 1 8 −3 | 1.3509 | 69.53 | 4 | 225.6 | 15.5 | 121.8 | 46.4 |
| 1 8 3 | 1.3503 | 69.56 | 4 | 222.8 | 15.1 | 114.5 | 41.0 |

## Limits

As a test, six supercells were drawn from the harmonic phonons' own distribution of displacements, with zero-point motion. This is the rms force that the harmonic constants miss in them, as a share of the whole, at the first of 100, 300 and 600 K where it passes 40%. The test's supercell is smaller than the phonons', and has harmonic constants of its own. A large share need not shift an element's mean frequency much.

| T (K) | All atoms of F1 | O | Al | K | Gd |
| --- | --- | --- | --- | --- | --- |
| 600 | 38% | 37% | 26% | 34% | 83% |

Texture, absorption, anomalous scattering and diffuse scattering are left out. Each ordering is periodic, so lines that come only from its order would be weaker, broader or absent in a disordered sample. The neutron pattern is the nuclei's alone, with no magnetic lines. Neutrons are strongly absorbed by natural Gd, and that absorption is left out. For Gd in F1 83% of the rms force isn't harmonic at 600 K, so that element's motion is rough from there. No separate long-range electric term is added to the phonons, so the splitting of longitudinal from transverse optical modes is missing at Γ and rough near it.


DFT did not finish relaxing F1, so its peaks' angles, and their shifts in the learned potential's cell, are for a cell that isn't
  at DFT's minimum.